# Powder patterns and thermal motion: RbYbAu3, polymorph S2

DFT here is VASP in r²SCAN+rVV10.

The nominal charges in RbYbAu3 are Rb +1, Yb +2 and Au -1.

The phonons here are calculated in the learned interatomic potential that was used for the structure search.

A powder pattern is how a laboratory would recognise the phase. The lines' places follow from the cell by Bragg's law, λ = 2d sin θ, and their strengths from the structure factor F = Σ f·exp(−2π² g·U·g)·exp(2πi g·r), summed over the atoms. Here g is the reciprocal vector of length 1/d, r an atom's place, U its tensor of mean square displacements, and f its scattering strength. For X-rays f starts at the atomic number and falls with sin θ/λ, and for neutrons it's a fixed length, which doesn't grow with the atomic number. Both come from standard tables for neutral, natural atoms. The wavelength is set to λ = 1.5406 Å (copper Kα₁) throughout.

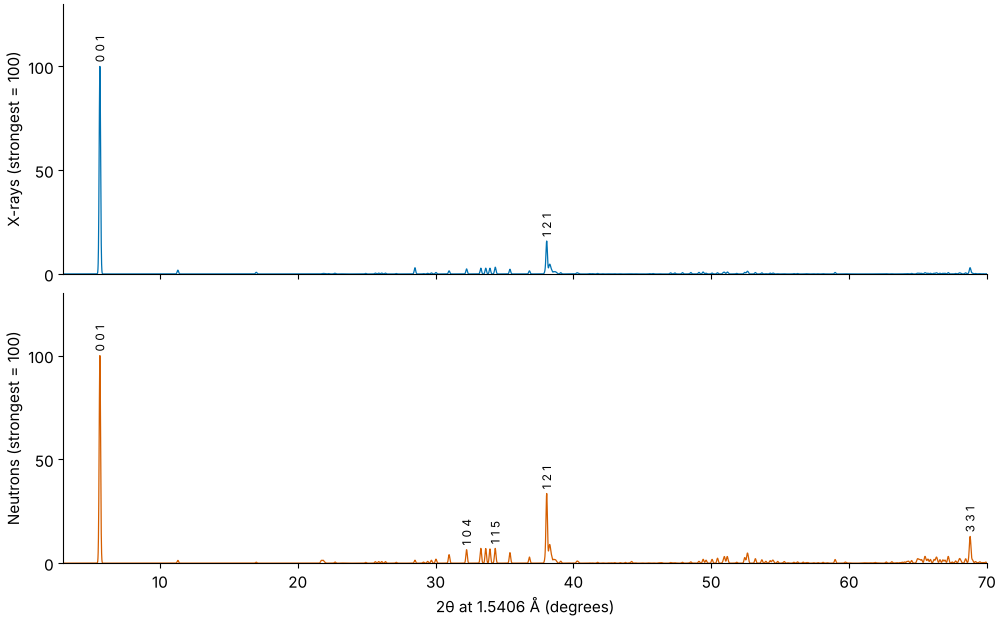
The calculated powder pattern of S2, for X-rays (top) and neutrons (bottom). Lines are given a full width of 0.12°, and some strong peaks are labelled, in the conventional cell of S2, by the reflection that adds the most at their top.

## Polymorph S2

DFT's static cell, in P-1, has a = 4.726, b = 4.727 and c = 15.806 Å, with α = 82.1°, β = 88.0° and γ = 60.0°. No thermal expansion could be calculated for it, so that cell is used, and a warm sample's lines would shift.

### Thermal motion

An atom of mass m has U = Σ E·e·e*/(m·ω²), averaged over the mesh's wave vectors and summed over the branches, where E is a mode's energy with its zero-point part and e the atom's part of its eigenvector. These come from the learned potential's harmonic phonons, on a mesh of 18×18×4. A finite mesh misses a little of the longest waves' motion. At 300 K the distinct sites have the following, in Å², with B = 8π²U for the mean.

| Element and Wyckoff letter | x | y | z | Least U | Middle | Greatest | Mean U | B |
| --- | --- | --- | --- | --- | --- | --- | --- | --- |
| Rb i | 0.9463 | 0.6909 | 0.1477 | 0.0238 | 0.0342 | 0.0354 | 0.0312 | 2.46 |
| Yb i | 0.0163 | 0.4413 | 0.6085 | 0.0125 | 0.0137 | 0.0141 | 0.0134 | 1.06 |
| Au i | 0.3333 | 0.8333 | 0.5000 | 0.0104 | 0.0117 | 0.0219 | 0.0147 | 1.16 |
| Au i | 0.6970 | 0.0584 | 0.7002 | 0.0105 | 0.0117 | 0.0328 | 0.0183 | 1.45 |
| Au i | 0.3635 | 0.7250 | 0.7001 | 0.0105 | 0.0117 | 0.0328 | 0.0183 | 1.45 |

| T (K) | Mean U of Rb | Mean U of Yb | Mean U of Au |
| --- | --- | --- | --- |
| 0 | 0.0035 | 0.0014 | 0.0015 |
| 100 | 0.0108 | 0.0047 | 0.0059 |
| 200 | 0.0209 | 0.0090 | 0.0115 |
| 300 | 0.0312 | 0.0134 | 0.0171 |
| 400 | 0.0415 | 0.0179 | 0.0228 |
| 600 | 0.0621 | 0.0268 | 0.0341 |
| 900 | 0.0931 | 0.0401 | 0.0511 |

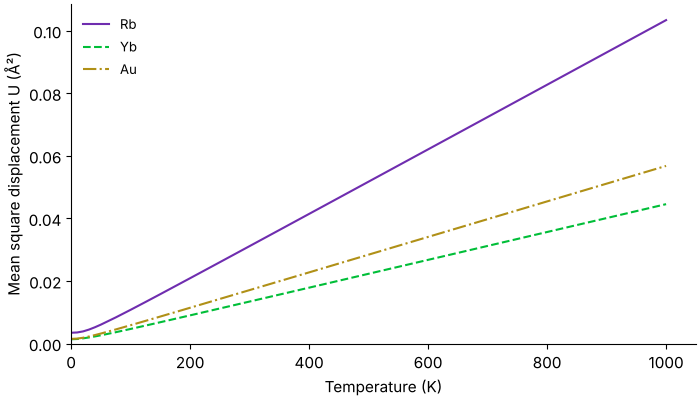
The harmonic mean square displacement along one direction in S2, averaged over directions and over each element's atoms. What remains at 0 K is zero-point motion.

### The strongest X-ray line, worked through

For 0 0 1, d = 15.6443 Å, so 2θ = 5.64° and sin θ/λ = 0.0320 per Å. Each element's sum is over its atoms in the calculated cell of 10, and holds their phases and thermal factors.

| Element | f (electrons) | Sum, real part | Imaginary part |
| --- | --- | --- | --- |
| Rb | 36.54 | 1.196 | 0.000 |
| Yb | 69.44 | −1.552 | 0.000 |
| Au | 78.53 | −3.226 | 0.000 |

Adding f times each sum gives |F| = 317.4 electrons. The line's strength is |F|² times the number of equivalent reflections, 2, times the Lorentz and polarisation factor (1 + cos²2θ)/(sin²θ·cos θ) = 821.9. Neutrons have the same form without the factor 1 + cos²2θ.

### Lines

From 2θ = 3.1° to 70°, 64 distinct reflections reach 1% of the strongest for X-rays or for neutrons. Reflections that overlap are listed apart.

| h k l | d (Å) | 2θ (°) | Equivalents | X-ray F (electrons) | X-ray strength (strongest = 100) | Neutron F (fm) | Neutron strength (strongest = 100) |
| --- | --- | --- | --- | --- | --- | --- | --- |
| 0 0 1 | 15.6443 | 5.64 | 2 | 317.4 | 100.0 | 35.4 | 100.0 |
| 0 0 2 | 7.8221 | 11.30 | 2 | 86.2 | 1.8 | 8.2 | 1.3 |
| 1 0 0 | 4.0910 | 21.71 | 2 | 29.2 | 0.1 | 14.9 | 1.2 |
| 0 0 5 | 3.1289 | 28.50 | 2 | 287.2 | 3.0 | 20.8 | 1.4 |
| 0 1 −3 | 3.0058 | 29.70 | 2 | 121.6 | 0.5 | 21.4 | 1.4 |
| 1 1 4 | 2.9732 | 30.03 | 2 | 144.9 | 0.7 | 25.4 | 1.9 |
| 1 0 −4 | 2.8840 | 30.98 | 2 | 221.6 | 1.5 | 38.2 | 4.1 |
| 1 0 4 | 2.7733 | 32.25 | 2 | 295.3 | 2.4 | 49.9 | 6.5 |
| 1 1 −4 | 2.6895 | 33.29 | 2 | 326.2 | 2.8 | 53.9 | 7.1 |
| 0 1 5 | 2.6618 | 33.64 | 2 | 330.1 | 2.8 | 54.1 | 7.0 |
| 0 1 −4 | 2.6385 | 33.95 | 2 | 331.9 | 2.8 | 53.7 | 6.8 |
| 1 1 5 | 2.6104 | 34.33 | 2 | 330.9 | 2.7 | 53.0 | 6.5 |
| 1 0 −5 | 2.5336 | 35.40 | 2 | 314.1 | 2.3 | 48.1 | 5.1 |
| 1 0 5 | 2.4396 | 36.81 | 2 | 267.4 | 1.5 | 37.9 | 2.9 |
| 1 1 −5 | 2.3691 | 37.95 | 2 | 223.2 | 1.0 | 29.5 | 1.7 |
| 1 2 1 | 2.3631 | 38.05 | 2 | 543.2 | 5.7 | 79.9 | 12.3 |
| −1 1 1 | 2.3615 | 38.07 | 2 | 513.8 | 5.1 | 75.0 | 10.8 |
| 2 1 0 | 2.3615 | 38.07 | 2 | 525.0 | 5.4 | 76.9 | 11.3 |
| 1 −1 0 | 2.3517 | 38.24 | 2 | 393.3 | 3.0 | 55.2 | 5.8 |
| 2 1 1 | 2.3474 | 38.31 | 2 | 364.1 | 2.5 | 50.6 | 4.9 |
| 0 1 6 | 2.3459 | 38.34 | 2 | 210.0 | 0.8 | 27.2 | 1.4 |
| 1 2 0 | 2.3408 | 38.42 | 2 | 291.5 | 1.6 | 39.2 | 2.9 |
| 1 2 2 | 2.3324 | 38.57 | 2 | 230.4 | 1.0 | 29.9 | 1.7 |
| 0 1 −5 | 2.3263 | 38.67 | 2 | 194.4 | 0.7 | 24.7 | 1.1 |
| 2 0 −4 | 1.8424 | 49.43 | 2 | 146.3 | 0.2 | 28.7 | 1.0 |
| 2 2 −3 | 1.8353 | 49.63 | 2 | 167.0 | 0.3 | 32.7 | 1.3 |
| 0 2 5 | 1.8205 | 50.07 | 2 | 201.4 | 0.4 | 39.0 | 1.8 |
| 0 2 −3 | 1.8071 | 50.46 | 2 | 235.2 | 0.6 | 45.0 | 2.4 |
| 2 2 5 | 1.7903 | 50.97 | 2 | 255.0 | 0.7 | 48.2 | 2.7 |
| 2 0 4 | 1.7841 | 51.16 | 2 | 266.2 | 0.7 | 49.9 | 2.9 |
| 2 0 −5 | 1.7436 | 52.43 | 2 | 278.0 | 0.7 | 49.1 | 2.7 |
| 0 0 9 | 1.7383 | 52.61 | 2 | 283.4 | 0.8 | 49.3 | 2.7 |
| 2 2 −4 | 1.7362 | 52.68 | 2 | 271.7 | 0.7 | 47.2 | 2.4 |
| 0 2 6 | 1.7201 | 53.21 | 2 | 261.7 | 0.6 | 44.1 | 2.1 |
| 0 2 −4 | 1.7061 | 53.68 | 2 | 241.5 | 0.5 | 39.0 | 1.6 |
| 2 2 6 | 1.6888 | 54.28 | 2 | 220.3 | 0.4 | 34.3 | 1.2 |
| 2 0 5 | 1.6822 | 54.51 | 2 | 209.2 | 0.4 | 31.8 | 1.0 |
| 0 0 10 | 1.5644 | 58.99 | 2 | 314.0 | 0.7 | 43.8 | 1.8 |
| 3 1 4 | 1.4428 | 64.54 | 2 | 171.9 | 0.2 | 36.4 | 1.1 |
| 3 1 −4 | 1.4345 | 64.96 | 2 | 202.9 | 0.2 | 42.3 | 1.4 |
| 1 −1 8 | 1.4329 | 65.04 | 2 | 196.9 | 0.2 | 41.8 | 1.4 |
| −2 1 5 | 1.4309 | 65.14 | 2 | 214.2 | 0.3 | 44.4 | 1.6 |
| 1 −2 3 | 1.4284 | 65.27 | 2 | 223.5 | 0.3 | 46.0 | 1.7 |
| 2 1 9 | 1.4242 | 65.48 | 2 | 209.3 | 0.3 | 43.2 | 1.5 |
| 2 3 −3 | 1.4235 | 65.52 | 2 | 230.8 | 0.3 | 47.0 | 1.7 |
| 3 2 5 | 1.4194 | 65.73 | 2 | 234.3 | 0.3 | 47.4 | 1.8 |
| 1 3 −3 | 1.4161 | 65.91 | 2 | 240.2 | 0.3 | 47.9 | 1.8 |
| 1 3 6 | 1.4112 | 66.17 | 2 | 241.7 | 0.3 | 47.8 | 1.8 |
| 1 2 −8 | 1.4085 | 66.31 | 2 | 237.8 | 0.3 | 46.0 | 1.6 |
| 3 2 −4 | 1.4070 | 66.39 | 2 | 242.6 | 0.3 | 47.2 | 1.7 |
| 2 3 6 | 1.4030 | 66.60 | 2 | 241.2 | 0.3 | 46.5 | 1.7 |
| −1 2 6 | 1.3991 | 66.81 | 2 | 240.2 | 0.3 | 45.5 | 1.6 |
| 2 −1 4 | 1.3963 | 66.97 | 2 | 234.8 | 0.3 | 43.8 | 1.5 |
| 1 2 10 | 1.3921 | 67.19 | 2 | 255.4 | 0.4 | 47.2 | 1.7 |
| 3 1 5 | 1.3915 | 67.23 | 2 | 228.2 | 0.3 | 41.9 | 1.3 |
| 3 1 −5 | 1.3822 | 67.74 | 2 | 212.8 | 0.2 | 37.5 | 1.1 |
| 2 1 −9 | 1.3768 | 68.04 | 2 | 272.5 | 0.4 | 47.6 | 1.7 |
| −1 1 10 | 1.3691 | 68.48 | 2 | 278.2 | 0.4 | 47.6 | 1.7 |
| 0 3 2 | 1.3640 | 68.77 | 2 | 374.1 | 0.7 | 65.5 | 3.1 |
| 3 3 1 | 1.3640 | 68.77 | 2 | 397.7 | 0.8 | 70.3 | 3.6 |
| 3 0 0 | 1.3637 | 68.79 | 2 | 358.8 | 0.7 | 62.4 | 2.9 |
| 3 0 −1 | 1.3631 | 68.82 | 2 | 338.1 | 0.6 | 58.4 | 2.5 |
| 0 3 1 | 1.3630 | 68.83 | 2 | 318.1 | 0.5 | 54.5 | 2.2 |
| 3 3 2 | 1.3605 | 68.97 | 2 | 255.2 | 0.3 | 42.5 | 1.3 |

## Limits

As a test, six supercells were drawn from the harmonic phonons' own distribution of displacements, with zero-point motion. This is the rms force that the harmonic constants miss in them, as a share of the whole, at the first of 100, 300 and 600 K where it passes 40%. The test's supercell is smaller than the phonons', and has harmonic constants of its own. A large share need not shift an element's mean frequency much.

| T (K) | All atoms of S2 | Rb | Yb | Au |
| --- | --- | --- | --- | --- |
| 600 | 58% | 48% | 41% | 61% |

Texture, absorption, anomalous scattering and diffuse scattering are left out. No thermal expansion could be calculated for S2, so its cell is the static one, and a warm sample's lines would shift. With the force constants interpolated between the supercell's own wave vectors, S2 has imaginary modes down to 0.03i THz, which are left out of any sum that meets them. They may be artefacts of that interpolation. In S2 58% of the rms force at 600 K isn't harmonic, so its values at that temperature and above are rough. No separate long-range electric term is added to the phonons, so the splitting of longitudinal from transverse optical modes is missing at Γ and rough near it.


DFT did not finish relaxing S2, so its peaks' angles, and their shifts in the learned potential's cell, are for a cell that isn't
  at DFT's minimum.

Relaxed in the learned potential, S2 has the same structure as S17, with no atom over 0.02 Å from its counterpart. So the thermal
  motion and expansion here are that one structure's, and can't tell those polymorphs apart.